# The electronic properties of each polymorph of Be6Si2SeCl24

The nominal charges in Be6Si2SeCl24 are Be +2, Si +4, Se +4 and Cl -1. A search with a learned interatomic potential found its low states, of which a few were chosen to stand for the rest. The states were relaxed in DFT (VASP 6.6.1, r²SCAN+rVV10, PAW, a cutoff of 600 eV, no spin-orbit coupling and no U), keeping their symmetry. They were picked by the potential's energies, as the lowest states of the close polymorphs and of some unlike ones, with samples of the orderings, so some low states are left out. The relaxations used a coarser k-mesh than the final energies and bands. A structure is given by its space group, its conventional cell in Å and degrees, and one atom of each site, with its Wyckoff position and fractional coordinates. Wave vectors and meshes refer to the primitive cell that was calculated, which isn't always the one printed. An atom's neighbours are those within 1.2 times the distance of its nearest, with each distance scaled by the two atoms' covalent radii, and any within the sum of those radii.

The states, with their space group (at a looser tolerance than in the listed structures), their energy in meV per atom above the lowest in DFT and in the learned potential, their volume in Å³/atom, and their r²SCAN+rVV10 gap in eV:
F2-1 (one ordering of polymorph F2), P1: 0.0, +0.1, 24.18, 2.89 (5.42 in the hybrid)
F1-1 (one ordering of polymorph F1), P1: +1.2, 0.0, 23.61, 2.20 (5.04 in the hybrid)
S8 (an ordered state), P1: +5.0, +4.6, 24.41, 2.91 (5.45 in the hybrid)
S10 (an ordered state), P1: +5.3, +4.9, 24.45, 2.90 (5.44 in the hybrid)
S12 (an ordered state), P1: +6.0, +5.0, 24.95, 2.73 (5.20 in the hybrid)
S47 (an ordered state), P1: +8.2, +6.6, 24.74, 2.94 (5.49 in the hybrid)
S13 (an ordered state), P1: +8.3, +5.0, 25.85, 3.24 (5.91 in the hybrid)
S15 (an ordered state), P1: +8.8, +5.2, 26.10, 3.19 (5.86 in the hybrid)
S9 (an ordered state), P1: +9.5, +4.8, 26.75, 3.05 (5.90 in the hybrid)
S11 (an ordered state), P1: +9.7, +5.0, 26.80, 3.15 (5.90 in the hybrid)
S57 (an ordered state), P1: +10.2, +6.8, 25.18, 3.09 (5.80 in the hybrid)
S73 (an ordered state), P1: +10.9, +7.3, 26.39, 3.21 (5.87 in the hybrid)
S79 (an ordered state), P1: +12.0, +7.6, 26.06, 3.01 (5.78 in the hybrid)
S144 (an ordered state), P1: +14.2, +9.8, 26.95, 3.28 (6.02 in the hybrid)
S189 (an ordered state), P1: +14.4, +11.2, 25.96, 2.87 (5.34 in the hybrid)
F1-SQS (a special quasirandom structure of polymorph F1), P1: +20.3, +18.1, 24.97, 2.91 (5.46 in the hybrid)
The hybrid's share of exact exchange is 1/ε∞. For F1-1, S8, S9, S47, S144, F1-SQS, S15, S73, S189, S57, S79, S12, S10, S11 and S13 it was taken from another low structure's ε∞. Any other ordering takes its framework's.

The polymorphs in DFT, with the static energy of the lowest state calculated for each, in meV per atom above the lowest of all and then against the competing mixture:
F2: 0.0, +24.3
F1: +1.2, +25.5
S8: +5.0, +29.3
S10: +5.3, +29.6
S12: +6.0, +30.3
S47: +8.2, +32.5
S13: +8.3, +32.6
S15: +8.8, +33.1
S9: +9.5, +33.8
S11: +9.7, +34.0
S57: +10.2, +34.5
S73: +10.9, +35.2
S79: +12.0, +36.3
S144: +14.2, +38.5
S189: +14.4, +38.7
In static DFT Be6Si2SeCl24 lies 24.3 meV/atom above BeCl2, SeCl4 and SiCl4, which are DFT's lowest mixture of the solids that the potential put in a mixture at any temperature. With the potential's free energies shifted by DFT, the lowest polymorph with DFT and its free energy above the products in meV per atom are F2 at +22.4 at 100 K, F2 at +19.9 at 300 K, F2 at +31.3 at 450 K, F2 at +42.1 at 600 K and S12 at +113.4 at 900 K. On that basis, at 100 K Be6Si2SeCl24 is unstable, and would split into BeCl2, SeCl4 and SiCl4; at 300, 450 and 600 K it is unstable, and would split into BeCl2, SeCl4 and SiCl4 gas; at 900 K it is unstable, and would split into BeCl2 gas, Cl2 gas, Se2Cl2 gas and SiCl4 gas.

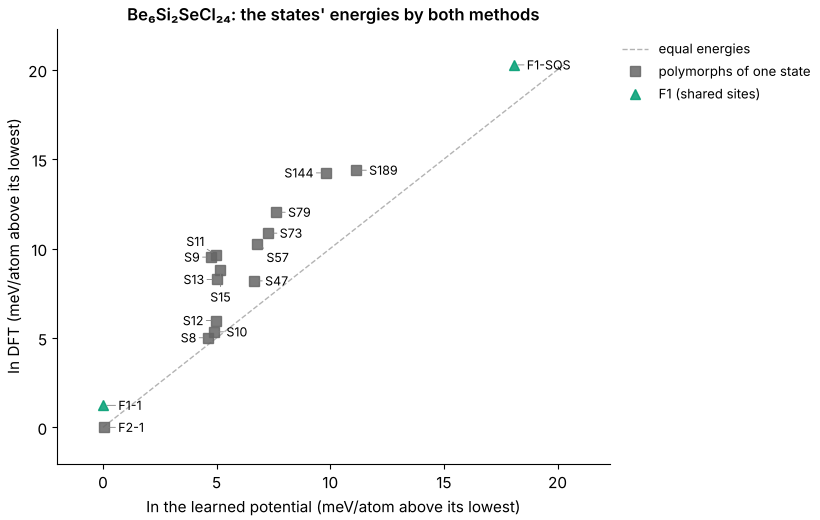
The static energies of the 16 states relaxed in r²SCAN+rVV10 against the learned potential's, by polymorph. DFT puts F2-1 lowest, and the potential's lowest of these, F1-1, 1.2 meV/atom above it. After a common shift the two differ by 1.6 meV/atom, as a root mean square.

## Each polymorph's properties

The polymorphs' properties are for static structures, with no thermal expansion and no shift of the gap by vibrations.

Polymorph F2, from its one ordering with a weight in DFT, F2-1:
volume: 24.18 Å³/atom
r²SCAN+rVV10 gap: 2.889 eV
r²SCAN+rVV10 direct gap: 2.936 eV
gap in the hybrid: 5.421 eV
mean inverse hole mass: 0.07 per electron mass
mean inverse electron mass: 0.07 per electron mass
framework's ε∞: 2.74

Polymorph F1, from its one ordering with a weight in DFT, F1-1:
volume: 23.61 Å³/atom
r²SCAN+rVV10 gap: 2.197 eV
r²SCAN+rVV10 direct gap: 2.245 eV
gap in the hybrid: 5.043 eV
mean inverse hole mass: 0.13 per electron mass
mean inverse electron mass: 0.07 per electron mass

Polymorph S8, which is taken as one ordered structure:
volume: 24.41 Å³/atom
r²SCAN+rVV10 gap: 2.912 eV
r²SCAN+rVV10 direct gap: 2.945 eV
gap in the hybrid: 5.453 eV
mean inverse hole mass: 0.07 per electron mass
mean inverse electron mass: 0.06 per electron mass

Polymorph S10, which is taken as one ordered structure:
volume: 24.45 Å³/atom
r²SCAN+rVV10 gap: 2.899 eV
r²SCAN+rVV10 direct gap: 2.946 eV
gap in the hybrid: 5.443 eV
mean inverse hole mass: 0.06 per electron mass
mean inverse electron mass: 0.06 per electron mass

Polymorph S12, which is taken as one ordered structure:
volume: 24.95 Å³/atom
r²SCAN+rVV10 gap: 2.733 eV
r²SCAN+rVV10 direct gap: 2.744 eV
gap in the hybrid: 5.196 eV
mean inverse hole mass: 0.07 per electron mass
mean inverse electron mass: 0.08 per electron mass

Polymorph S47, which is taken as one ordered structure:
volume: 24.74 Å³/atom
r²SCAN+rVV10 gap: 2.936 eV
r²SCAN+rVV10 direct gap: 2.936 eV
gap in the hybrid: 5.492 eV
mean inverse hole mass: 0.10 per electron mass
mean inverse electron mass: 0.05 per electron mass

Polymorph S13, which is taken as one ordered structure:
volume: 25.85 Å³/atom
r²SCAN+rVV10 gap: 3.240 eV
r²SCAN+rVV10 direct gap: 3.273 eV
gap in the hybrid: 5.911 eV
mean inverse hole mass: -0.03 per electron mass (negative, so the band's curvature isn't resolved)
mean inverse electron mass: 0.04 per electron mass

Polymorph S15, which is taken as one ordered structure:
volume: 26.10 Å³/atom
r²SCAN+rVV10 gap: 3.186 eV
r²SCAN+rVV10 direct gap: 3.233 eV
gap in the hybrid: 5.859 eV
mean inverse hole mass: 0.11 per electron mass
mean inverse electron mass: 0.06 per electron mass

Polymorph S9, which is taken as one ordered structure:
volume: 26.75 Å³/atom
r²SCAN+rVV10 gap: 3.049 eV
r²SCAN+rVV10 direct gap: 3.049 eV
gap in the hybrid: 5.895 eV
mean inverse hole mass: 0.38 per electron mass
mean inverse electron mass: 0.04 per electron mass

Polymorph S11, which is taken as one ordered structure:
volume: 26.80 Å³/atom
r²SCAN+rVV10 gap: 3.151 eV
r²SCAN+rVV10 direct gap: 3.154 eV
gap in the hybrid: 5.902 eV
mean inverse hole mass: 0.32 per electron mass
mean inverse electron mass: 0.02 per electron mass

Polymorph S57, which is taken as one ordered structure:
volume: 25.18 Å³/atom
r²SCAN+rVV10 gap: 3.092 eV
r²SCAN+rVV10 direct gap: 3.093 eV
gap in the hybrid: 5.803 eV
mean inverse hole mass: 0.33 per electron mass
mean inverse electron mass: 0.03 per electron mass

Polymorph S73, which is taken as one ordered structure:
volume: 26.39 Å³/atom
r²SCAN+rVV10 gap: 3.213 eV
r²SCAN+rVV10 direct gap: 3.253 eV
gap in the hybrid: 5.865 eV
mean inverse hole mass: 0.19 per electron mass
mean inverse electron mass: 0.05 per electron mass

Polymorph S79, which is taken as one ordered structure:
volume: 26.06 Å³/atom
r²SCAN+rVV10 gap: 3.006 eV
r²SCAN+rVV10 direct gap: 3.053 eV
gap in the hybrid: 5.776 eV
mean inverse hole mass: 0.10 per electron mass
mean inverse electron mass: 0.05 per electron mass

Polymorph S144, which is taken as one ordered structure:
volume: 26.95 Å³/atom
r²SCAN+rVV10 gap: 3.281 eV
r²SCAN+rVV10 direct gap: 3.289 eV
gap in the hybrid: 6.015 eV
mean inverse hole mass: 0.10 per electron mass
mean inverse electron mass: 0.09 per electron mass

Polymorph S189, which is taken as one ordered structure:
volume: 25.96 Å³/atom
r²SCAN+rVV10 gap: 2.865 eV
r²SCAN+rVV10 direct gap: 2.872 eV
gap in the hybrid: 5.342 eV
mean inverse hole mass: 0.03 per electron mass
mean inverse electron mass: 0.08 per electron mass

The mean density of states of polymorph F2 at 300 K, per eV and atom, every 0.2 eV from -8 eV, with each ordering's valence top or Fermi level at 0:
0.00 0.00 0.00 0.01 0.25 0.32 0.03 0.00 0.00 0.00 0.00 0.06 0.23 0.02 0.19 0.34 0.80 1.24 1.31 0.55 0.35 0.64 0.44 0.44 0.43 0.27 0.65 1.17 1.28 1.30 1.34 1.29 1.24 1.52 1.60 0.88 0.30 0.39 0.53 0.18 0.21 0.01 0.00 0.00 0.00 0.00 0.00 0.00 0.00 0.00 0.00 0.00 0.00 0.00 0.13 0.22 0.24 0.02 0.00 0.00 0.14 0.16 0.00 0.00 0.00 0.00 0.00 0.01 0.19 0.37 0.04 0.03 0.17 0.37 0.52 0.66 0.36 0.45 0.68 0.75 0.76 0.60 0.58 0.65 0.58 0.68 0.72

The mean density of states of polymorph F2 at 900 K, per eV and atom, every 0.2 eV from -8 eV, with each ordering's valence top or Fermi level at 0:
0.00 0.00 0.00 0.01 0.25 0.32 0.03 0.00 0.00 0.00 0.00 0.06 0.23 0.02 0.19 0.34 0.80 1.24 1.31 0.55 0.35 0.64 0.44 0.44 0.43 0.27 0.65 1.17 1.28 1.30 1.34 1.29 1.24 1.52 1.60 0.88 0.30 0.39 0.53 0.18 0.21 0.01 0.00 0.00 0.00 0.00 0.00 0.00 0.00 0.00 0.00 0.00 0.00 0.00 0.13 0.22 0.24 0.02 0.00 0.00 0.14 0.16 0.00 0.00 0.00 0.00 0.00 0.01 0.19 0.37 0.04 0.03 0.17 0.37 0.52 0.66 0.36 0.45 0.68 0.75 0.76 0.60 0.58 0.65 0.58 0.68 0.72

The mean density of states of polymorph F1 at 300 K, per eV and atom, every 0.2 eV from -8 eV, with each ordering's valence top or Fermi level at 0:
0.00 0.00 0.10 0.22 0.24 0.05 0.01 0.24 0.33 0.03 0.02 0.24 0.04 0.02 0.21 0.63 0.97 0.99 0.59 0.48 0.51 0.41 0.46 0.63 0.77 0.89 1.05 1.14 1.30 1.22 1.29 1.28 1.36 1.34 1.04 0.91 0.21 0.00 0.00 0.18 0.40 0.02 0.00 0.00 0.00 0.00 0.00 0.00 0.00 0.00 0.02 0.22 0.23 0.27 0.16 0.01 0.00 0.00 0.00 0.00 0.00 0.00 0.00 0.00 0.00 0.00 0.02 0.24 0.25 0.10 0.06 0.21 0.36 0.52 0.56 0.42 0.46 0.55 0.62 0.62 0.66 0.65 0.73 0.71 0.78 0.68

The mean density of states of polymorph F1 at 900 K, per eV and atom, every 0.2 eV from -8 eV, with each ordering's valence top or Fermi level at 0:
0.00 0.00 0.10 0.22 0.24 0.05 0.01 0.24 0.33 0.03 0.02 0.24 0.04 0.02 0.21 0.63 0.97 0.99 0.59 0.48 0.51 0.41 0.46 0.63 0.77 0.89 1.05 1.14 1.30 1.22 1.29 1.28 1.36 1.34 1.04 0.91 0.21 0.00 0.00 0.18 0.40 0.02 0.00 0.00 0.00 0.00 0.00 0.00 0.00 0.00 0.02 0.22 0.23 0.27 0.16 0.01 0.00 0.00 0.00 0.00 0.00 0.00 0.00 0.00 0.00 0.00 0.02 0.24 0.25 0.10 0.06 0.21 0.36 0.52 0.56 0.42 0.46 0.55 0.62 0.62 0.66 0.65 0.73 0.71 0.78 0.68

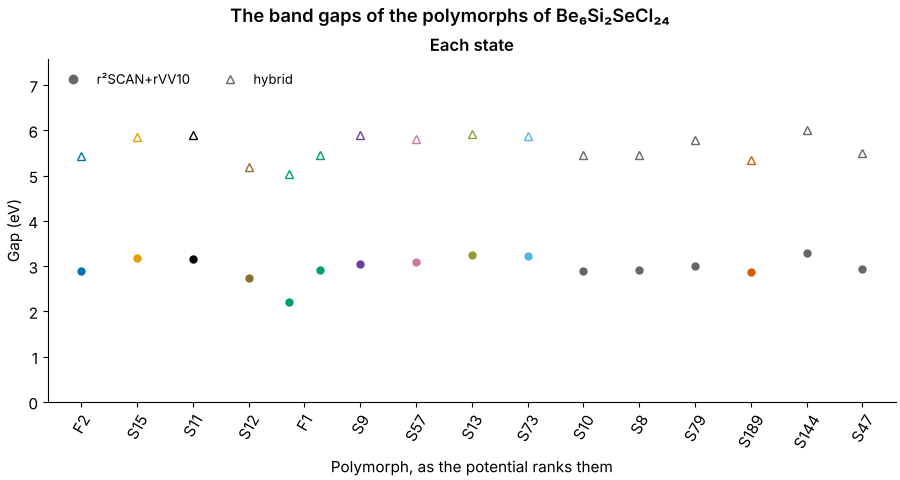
The gaps of each polymorph's states that have DFT, with the hybrid's as triangles; in r²SCAN+rVV10 F2 has 2.89 eV.

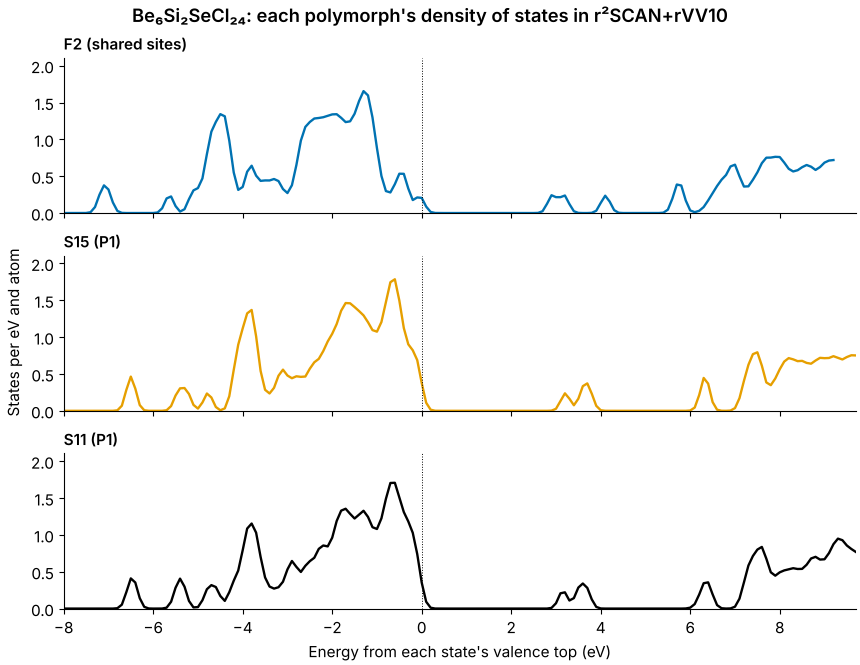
The density of states of F2, S15 and S11, the lowest 3 polymorphs in the potential at 300 K that have DFT. Each state's valence top is put at 0, and each is smeared by 0.1 eV.
